# The statistical mechanics of Cd5Bi6PbO18F6

The nominal charges in Cd5Bi6PbO18F6 are Cd +2, Bi +5, Pb +2, O -2 and F -1. This works out the orderings within each of its polymorphs, which polymorph is lowest at each temperature, and whether it would split into other compounds. These energies come from a learned interatomic potential, not from DFT, and are for static structures at zero pressure. Heights are in meV per atom above the lowest state that the search found. A structure is given by its space group, its conventional cell in Å and degrees, and one atom of each site, with its Wyckoff position and fractional coordinates. Wave vectors and meshes refer to the primitive cell that was calculated, which isn't always the one printed. An atom's neighbours are those within 1.2 times the distance of its nearest, with each distance scaled by the two atoms' covalent radii, and any within the sum of those radii.

## Exchanges

The energy in eV to exchange two atoms and relax, from the cheapest to the dearest exchange tried:
In S1, in a cell of 36 atoms: O with F, 0.09 to 1.66; Cd with Pb, 0.76 to 2.73; Cd with Bi, 0.10 to 1.65; Pb with Bi, 0.06 to 0.75.
In S33, in a cell of 36 atoms: O with F, 0.98 to 4.13; Cd with Pb, 0.15 to 1.11; Cd with Bi, 0.29 to 2.06; Pb with Bi, 0.13 to 1.30.
In S153, in a cell of 36 atoms: O with F, -0.14 to 2.72; Cd with Pb, 0.34 to 0.94; Cd with Bi, 0.25 to 1.17; Pb with Bi, 0.44 to 0.84.
In S172, in a cell of 36 atoms: O with F, 0.18 to 4.01; Cd with Pb, 0.31 to 1.18; Cd with Bi, 0.86 to 1.83; Pb with Bi, -0.10 to 1.00.

## Framework F1

Framework F1 was taken from state S1. In its cell of 36 atoms, O and F share sites and Cd, Pb and Bi share sites, which gives 746200224 arrangements. With the shared sites taken as alike it has space group P1, and 1 symmetry operations map the cell on itself. 3047 distinct ones were relaxed. A lattice cluster expansion proposed most of them, by importance sampling, but every energy is the potential's own. In 1631 the atoms left the framework as they relaxed.

At 300 K, kT = 0.02585 eV. For F1, the 10 largest terms g exp(−ΔE/kT), with ΔE in eV for the cell of 36 atoms above its lowest ordering, and g the number of arrangements that an ordering stands for:
1 × exp(−0.0000/0.02585) = 1
1 × exp(−0.0564/0.02585) = 0.113
1 × exp(−0.0895/0.02585) = 0.03142
1 × exp(−0.1035/0.02585) = 0.01825
1 × exp(−0.1220/0.02585) = 0.008909
1 × exp(−0.1603/0.02585) = 0.002025
1 × exp(−0.2387/0.02585) = 9.767e-05
2.584 × exp(−0.3097/0.02585) = 1.619e-05
6.787 × exp(−0.3943/0.02585) = 1.613e-06
1 × exp(−0.3524/0.02585) = 1.2e-06
The other 3037 orderings add 1.943e-06.
Z = 1.174, so F = −kT ln Z = -0.0041 eV for the cell, or -0.11 meV/atom. The mean ΔE is 0.0107 eV, so S = ln Z + ⟨ΔE⟩/kT = 0.160 + 0.412 = 0.572 k for the cell, against ln 746200224 = 20.430 k for a random arrangement.

At 900 K, kT = 0.07756 eV. For F1, the 10 largest terms g exp(−ΔE/kT), with ΔE in eV for the cell of 36 atoms above its lowest ordering, and g the number of arrangements that an ordering stands for:
1 × exp(−0.0000/0.07756) = 1
1 × exp(−0.0564/0.07756) = 0.4834
1 × exp(−0.0895/0.07756) = 0.3155
1 × exp(−0.1035/0.07756) = 0.2633
1 × exp(−0.1220/0.07756) = 0.2073
735.1 × exp(−0.6567/0.07756) = 0.1546
1 × exp(−0.1603/0.07756) = 0.1265
5497 × exp(−0.8889/0.07756) = 0.05786
2.584 × exp(−0.3097/0.07756) = 0.04764
1 × exp(−0.2387/0.07756) = 0.04605
The other 3037 orderings add 0.3349.
Z = 3.037, so F = −kT ln Z = -0.0862 eV for the cell, or -2.39 meV/atom. The mean ΔE is 0.1611 eV, so S = ln Z + ⟨ΔE⟩/kT = 1.111 + 2.077 = 3.188 k for the cell, against ln 746200224 = 20.430 k for a random arrangement.

For F1 against temperature: the mean energy and the free energy of the arrangements (meV/atom above the lowest state, without vibrations), their entropy and heat capacity (k per atom), the lowest ordering's share, and the Warren–Cowley parameters of nearest shared sites (O-F), which are negative where unlike neighbours are commoner than by chance. Where the atoms' sizes differ much, that shell can miss the longer bonds, and since the parameters are normalised by the overall composition they can then pass their usual bounds. An ordering's symmetry copies count as arrangements here. A random arrangement's entropy is 0.568 k per atom.
100 K: E 0.0, F 0.0, S 0.000, C 0.002, lowest 100%, α 1.00
200 K: E +0.1, F 0.0, S 0.006, C 0.018, lowest 96%, α 0.99
300 K: E +0.3, F -0.1, S 0.016, C 0.031, lowest 85%, α 0.96; 2.7% has left the framework
450 K: E +0.7, F -0.4, S 0.029, C 0.034, lowest 68%, α 0.91; 6.8% has left the framework
600 K: E +1.2, F -0.9, S 0.040, C 0.047, lowest 55%, α 0.87; 10% has left the framework
750 K: E +2.2, F -1.5, S 0.057, C 0.115, lowest 44%, α 0.85; 11% has left the framework; 5.0% rests on samples worth 8 independent ones
900 K: E +4.5, F -2.4, S 0.089, C 0.245, lowest 33%, α 0.86; 11% has left the framework; 16% rests on samples worth 7 independent ones
1050 K: E +8.4, F -3.8, S 0.135, C 0.340, lowest 22%, α 0.89; 9.0% has left the framework; 35% rests on samples worth 7 independent ones
1200 K: E +12.8, F -5.9, S 0.180, C 0.331, lowest 13%, α 0.93; 6.6% has left the framework; 55% rests on samples worth 6 independent ones
1500 K: E +20.1, F -11.4, S 0.244, C 0.250, lowest 4.1%, α 0.97; 3.3% has left the framework; 80% rests on samples worth 7 independent ones
1800 K: E +26.4, F -18.3, S 0.289, C 0.246, lowest 1.4%, α 0.99; 1.7% has left the framework; 91% rests on samples worth 8 independent ones

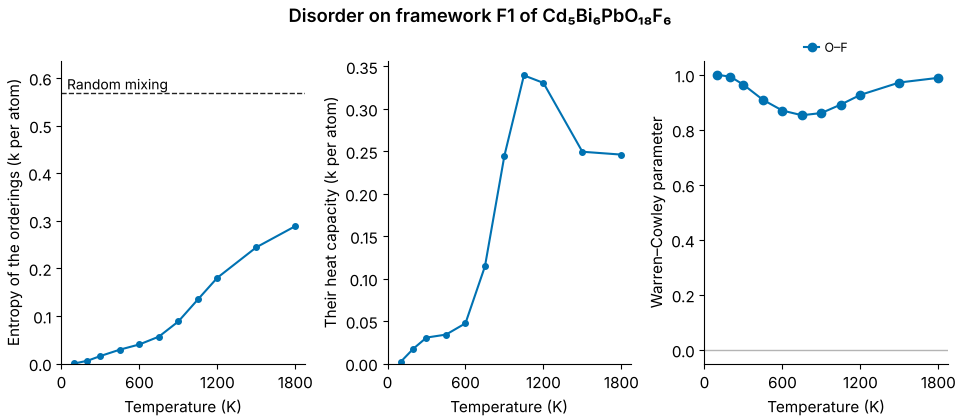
The orderings of framework F1 in equilibrium, without vibrations. Their entropy is 0.016 k per atom at 300 K and 0.089 at 900 K, against 0.568 for random mixing. A negative Warren–Cowley parameter means that unlike neighbours are commoner than by chance.

The lowest ordering of F1:
P1; a 5.598, b 8.019, c 12.459, α 92.4, β 101.2, γ 92.7
Cd 0.619 0.768 0.793
Cd 0.502 0.965 0.534
Cd 0.976 0.746 0.368
Cd 0.788 0.783 0.086
Cd 0.349 0.946 0.227
Bi 0.198 0.486 0.931
Bi 0.631 0.236 0.773
Bi 0.110 0.504 0.647
Bi 0.993 0.159 0.441
Bi 0.066 0.919 0.664
Bi 0.713 0.202 0.084
Pb 0.145 0.016 0.955
O 0.765 0.006 0.720
O 0.955 0.385 0.779
O 0.829 0.182 0.930
O 0.230 0.126 0.606
O 0.221 0.978 0.383
O 0.304 0.958 0.813
O 0.377 0.548 0.802
O 0.218 0.363 0.255
O 0.854 0.928 0.494
O 0.482 0.620 0.422
O 0.022 0.040 0.113
O 0.366 0.415 0.205
O 0.878 0.692 0.676
O 0.494 0.974 0.065
O 0.939 0.790 0.931
O 0.314 0.762 0.616
O 0.350 0.249 0.955
O 0.495 0.499 0.476
F 0.644 0.764 0.244
F 0.104 0.706 0.208
F 0.718 0.237 0.562
F 0.976 0.514 0.437
F 0.599 0.544 0.021
F 0.682 0.120 0.287
Cd has 5 or 6 O/F at 2.09–2.51 Å; Bi has 3 to 6 O/F at 2.07–2.44 Å; Pb has 6 O at 2.08–2.24 Å; O–O contacts of 1.20–1.21 Å.
Volume 15.20 Å³/atom. Energy 0.0 meV/atom.

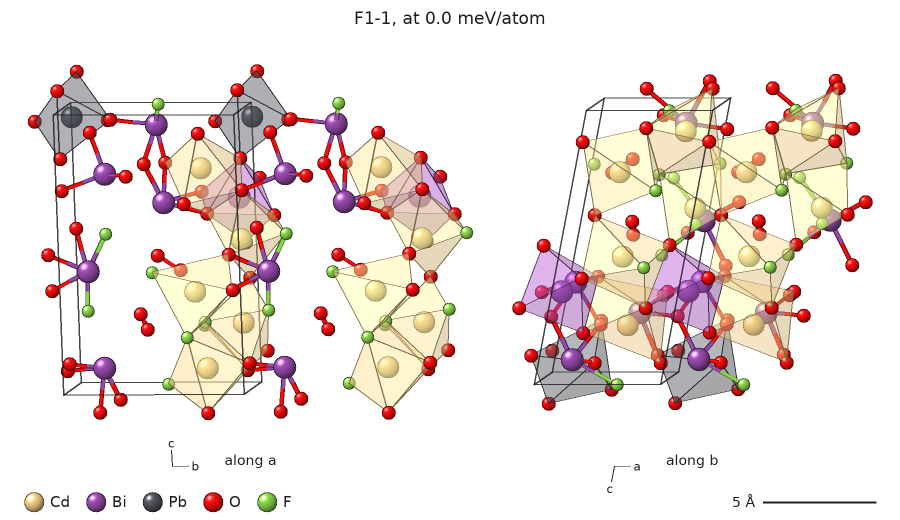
F1-1, at 0.0 meV/atom, seen along a (left) and along b (right), with its conventional cell outlined. Polyhedra are drawn round Cd, Bi and Pb where four to nine neighbours enclose it.

The special quasirandom structure of F1, relaxed:
P1; a 5.692, b 7.455, c 12.762, α 88.3, β 78.4, γ 89.3
Cd 0.733 0.468 0.922
Cd 0.095 0.299 0.389
Cd 0.126 0.806 0.379
Cd 0.917 0.086 0.652
Cd 0.149 0.255 0.100
Bi 0.834 0.995 0.951
Bi 0.350 0.284 0.773
Bi 0.489 0.958 0.524
Bi 0.444 0.778 0.777
Bi 0.639 0.065 0.238
Bi 0.285 0.729 0.071
Pb 0.976 0.583 0.636
O 0.917 0.231 0.261
O 0.289 0.764 0.627
O 0.039 0.556 0.465
O 0.149 0.844 0.940
O 0.770 0.813 0.635
O 0.347 0.474 0.006
O 0.370 0.860 0.231
O 0.663 0.051 0.827
O 0.638 0.503 0.754
O 0.718 0.568 0.243
O 0.154 0.049 0.479
O 0.893 0.984 0.109
O 0.785 0.556 0.148
O 0.124 0.336 0.654
O 0.969 0.250 0.948
O 0.543 0.147 0.634
O 0.635 0.756 0.972
O 0.624 0.538 0.503
F 0.378 0.321 0.240
F 0.143 0.018 0.772
F 0.085 0.584 0.804
F 0.786 0.862 0.336
F 0.583 0.394 0.442
F 0.489 0.095 0.054
Cd has 4 to 6 O/F at 2.14–2.49 Å; Bi has 3 to 7 O/F at 2.06–2.56 Å (uncounted ones from 2.40); Pb has 5 O at 2.04–2.27 Å (uncounted ones from 2.35, among them F); O–O contacts of 1.21 Å; O–F contacts of 1.40 Å.
Volume 14.73 Å³/atom. Energy +212.0 meV/atom.

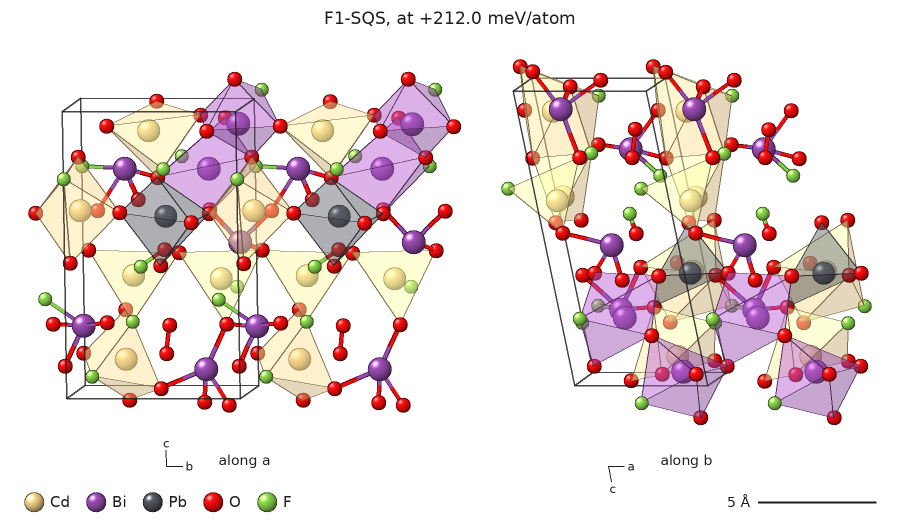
F1-SQS, at +212.0 meV/atom, seen along a (left) and along b (right), with its conventional cell outlined. Polyhedra are drawn round Cd, Bi and Pb where four to nine neighbours enclose it.

## Framework F2

Framework F2 was taken from state S33. In its cell of 36 atoms, Cd, Pb and Bi share sites, which gives 5544 arrangements. With the shared sites taken as alike it has space group P1, and 1 symmetry operations map the cell on itself. 733 distinct ones were relaxed. A lattice cluster expansion proposed most of them, by importance sampling, but every energy is the potential's own. In 45 the atoms left the framework as they relaxed.

At 300 K, kT = 0.02585 eV. For F2, the 10 largest terms g exp(−ΔE/kT), with ΔE in eV for the cell of 36 atoms above its lowest ordering, and g the number of arrangements that an ordering stands for:
1 × exp(−0.0000/0.02585) = 1
1 × exp(−0.0468/0.02585) = 0.1636
1 × exp(−0.0486/0.02585) = 0.1526
1 × exp(−0.1022/0.02585) = 0.01919
0.4402 × exp(−0.1057/0.02585) = 0.00738
1 × exp(−0.1354/0.02585) = 0.005314
1 × exp(−0.1420/0.02585) = 0.004113
1 × exp(−0.1526/0.02585) = 0.002727
1 × exp(−0.1634/0.02585) = 0.001799
2.101 × exp(−0.1984/0.02585) = 0.000975
The other 723 orderings add 0.003678.
Z = 1.361, so F = −kT ln Z = -0.0080 eV for the cell, or -0.22 meV/atom. The mean ΔE is 0.0153 eV, so S = ln Z + ⟨ΔE⟩/kT = 0.308 + 0.591 = 0.899 k for the cell, against ln 5544 = 8.621 k for a random arrangement.

The lowest ordering of F2:
P1; a 5.531, b 7.673, c 12.900, α 92.7, β 100.3, γ 92.8
Cd 0.783 0.545 0.931
Cd 0.112 0.214 0.539
Cd 0.177 0.790 0.793
Cd 0.504 0.043 0.390
Cd 0.943 0.067 0.268
Bi 0.805 0.040 0.937
Bi 0.228 0.333 0.824
Bi 0.611 0.480 0.657
Bi 0.047 0.780 0.488
Bi 0.390 0.261 0.089
Bi 0.287 0.816 0.103
Pb 0.673 0.020 0.666
O 0.366 0.947 0.541
O 0.928 0.486 0.779
O 0.027 0.790 0.944
O 0.913 0.819 0.637
O 0.547 0.286 0.931
O 0.751 0.242 0.590
O 0.555 0.924 0.796
O 0.430 0.563 0.801
O 0.957 0.458 0.178
O 0.884 0.005 0.440
O 0.433 0.544 0.315
O 0.116 0.074 0.130
O 0.896 0.544 0.249
O 0.010 0.098 0.797
O 0.485 0.006 0.037
O 0.093 0.341 0.969
O 0.391 0.251 0.695
O 0.537 0.574 0.405
F 0.636 0.228 0.277
F 0.230 0.242 0.384
F 0.560 0.638 0.046
F 0.171 0.500 0.571
F 0.197 0.853 0.320
F 0.619 0.875 0.240
Cd has 5 or 6 O/F at 2.12–2.63 Å (uncounted ones from 2.46); Bi has 3 to 6 O/F at 2.06–2.42 Å (uncounted ones from 2.51); Pb has 6 O at 2.07–2.48 Å; O–O contacts of 1.20–1.21 Å.
Volume 14.92 Å³/atom. Energy +12.5 meV/atom.

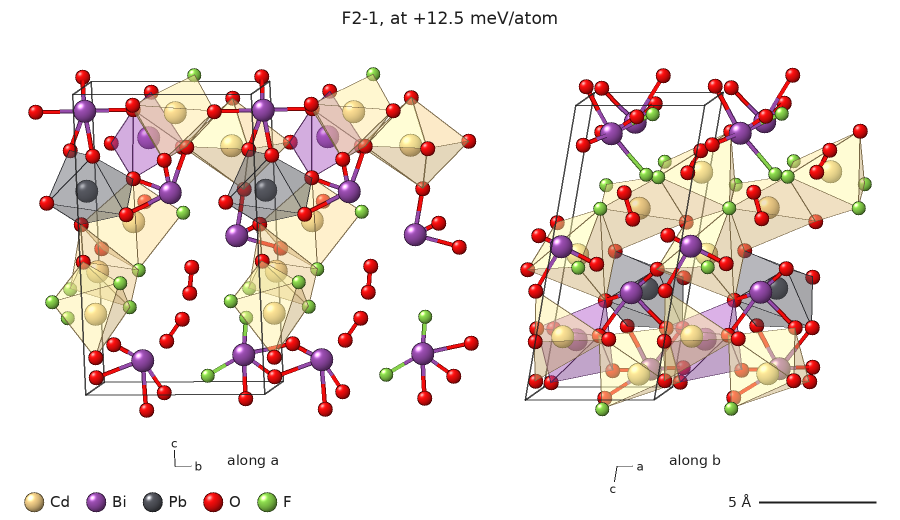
F2-1, at +12.5 meV/atom, seen along a (left) and along b (right), with its conventional cell outlined. Polyhedra are drawn round Cd, Bi and Pb where four to nine neighbours enclose it.

The special quasirandom structure of F2, relaxed:
P1; a 5.496, b 7.517, c 13.458, α 90.2, β 100.0, γ 94.6
Cd 0.793 0.534 0.929
Cd 0.449 0.995 0.397
Cd 0.647 0.512 0.655
Cd 0.034 0.826 0.528
Cd 0.619 0.071 0.664
Bi 0.798 0.050 0.929
Bi 0.227 0.323 0.818
Bi 0.055 0.260 0.491
Bi 0.171 0.763 0.780
Bi 0.379 0.240 0.087
Bi 0.295 0.790 0.077
Pb 0.886 0.957 0.247
O 0.303 0.060 0.535
O 0.954 0.507 0.782
O 0.054 0.794 0.917
O 0.871 0.795 0.663
O 0.534 0.275 0.932
O 0.797 0.288 0.583
O 0.448 0.958 0.794
O 0.424 0.585 0.841
O 0.009 0.449 0.178
O 0.841 0.025 0.424
O 0.508 0.483 0.356
O 0.096 0.027 0.092
O 0.959 0.513 0.253
O 0.965 0.107 0.790
O 0.545 0.000 0.060
O 0.068 0.313 0.958
O 0.371 0.303 0.692
O 0.651 0.589 0.409
F 0.671 0.192 0.238
F 0.199 0.168 0.308
F 0.679 0.659 0.060
F 0.321 0.682 0.636
F 0.197 0.746 0.404
F 0.430 0.842 0.245
Cd has 5 or 6 O/F at 2.11–2.59 Å; Bi has 3 to 7 O/F at 2.00–2.52 Å (uncounted ones from 2.33); Pb has 5 O/F at 2.20–2.58 Å; O–O contacts of 1.20–1.21 Å.
Volume 15.16 Å³/atom. Energy +71.0 meV/atom.

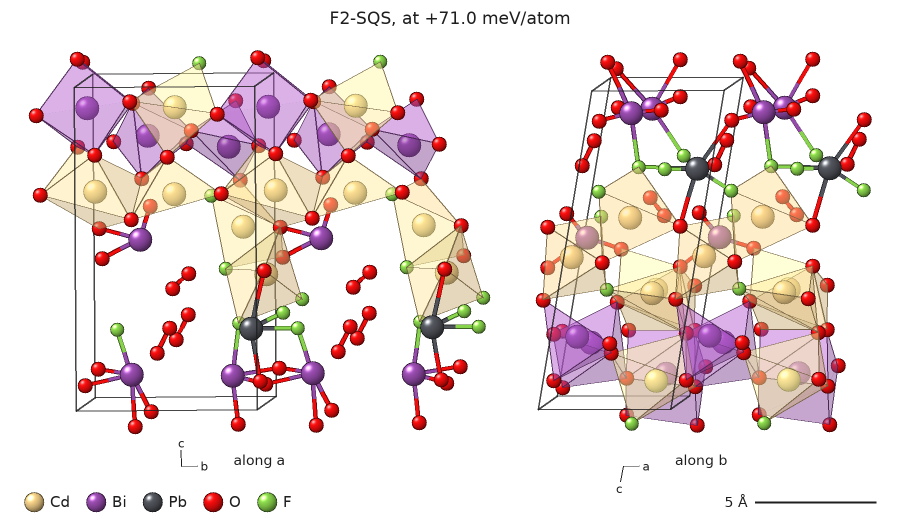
F2-SQS, at +71.0 meV/atom, seen along a (left) and along b (right), with its conventional cell outlined. Polyhedra are drawn round Cd and Bi where four to nine neighbours enclose it.

## Framework F3

Framework F3 was taken from state S172. In its cell of 36 atoms, O and F share sites and Pb and Bi share sites, which gives 942172 arrangements. With the shared sites taken as alike it has space group P1, and 1 symmetry operations map the cell on itself. 859 distinct ones were relaxed. A lattice cluster expansion proposed most of them, by importance sampling, but every energy is the potential's own. In 243 the atoms left the framework as they relaxed.

At 300 K, kT = 0.02585 eV. For F3, the 10 largest terms g exp(−ΔE/kT), with ΔE in eV for the cell of 36 atoms above its lowest ordering, and g the number of arrangements that an ordering stands for:
1 × exp(−0.0000/0.02585) = 1
1 × exp(−0.0085/0.02585) = 0.7209
1 × exp(−0.0540/0.02585) = 0.124
1 × exp(−0.1025/0.02585) = 0.019
1 × exp(−0.1109/0.02585) = 0.01372
1 × exp(−0.1395/0.02585) = 0.004534
1 × exp(−0.2037/0.02585) = 0.0003786
1 × exp(−0.2081/0.02585) = 0.000319
1 × exp(−0.2124/0.02585) = 0.0002703
1 × exp(−0.2271/0.02585) = 0.0001534
The other 849 orderings add 0.000138.
Z = 1.883, so F = −kT ln Z = -0.0164 eV for the cell, or -0.45 meV/atom. The mean ΔE is 0.0091 eV, so S = ln Z + ⟨ΔE⟩/kT = 0.633 + 0.353 = 0.986 k for the cell, against ln 942172 = 13.756 k for a random arrangement.

At 900 K, kT = 0.07756 eV. For F3, the 10 largest terms g exp(−ΔE/kT), with ΔE in eV for the cell of 36 atoms above its lowest ordering, and g the number of arrangements that an ordering stands for:
1 × exp(−0.0000/0.07756) = 1
1 × exp(−0.0085/0.07756) = 0.8967
1 × exp(−0.0540/0.07756) = 0.4987
1 × exp(−0.1025/0.07756) = 0.2669
1 × exp(−0.1109/0.07756) = 0.2394
1 × exp(−0.1395/0.07756) = 0.1655
1 × exp(−0.2037/0.07756) = 0.07234
1 × exp(−0.2081/0.07756) = 0.06833
1 × exp(−0.2124/0.07756) = 0.06466
1 × exp(−0.2271/0.07756) = 0.05353
The other 849 orderings add 0.3718.
Z = 3.698, so F = −kT ln Z = -0.1014 eV for the cell, or -2.82 meV/atom. The mean ΔE is 0.0810 eV, so S = ln Z + ⟨ΔE⟩/kT = 1.308 + 1.045 = 2.353 k for the cell, against ln 942172 = 13.756 k for a random arrangement.

For F3 against temperature: the mean energy and the free energy of the arrangements (meV/atom above the lowest state, without vibrations), their entropy and heat capacity (k per atom), the lowest ordering's share, and the Warren–Cowley parameters of nearest shared sites (O-F), which are negative where unlike neighbours are commoner than by chance. Where the atoms' sizes differ much, that shell can miss the longer bonds, and since the parameters are normalised by the overall composition they can then pass their usual bounds. An ordering's symmetry copies count as arrangements here. A random arrangement's entropy is 0.382 k per atom.
100 K: E +14.5, F +14.3, S 0.017, C 0.007, lowest 73%, α 0.28; 27% has left the framework
200 K: E +14.5, F +14.2, S 0.022, C 0.010, lowest 60%, α 0.02; 37% has left the framework
300 K: E +14.7, F +14.0, S 0.027, C 0.017, lowest 53%, α -0.02; 38% has left the framework
450 K: E +14.9, F +13.5, S 0.036, C 0.027, lowest 45%, α 0.04; 36% has left the framework
600 K: E +15.4, F +13.0, S 0.045, C 0.038, lowest 38%, α 0.14; 32% has left the framework
750 K: E +15.9, F +12.4, S 0.055, C 0.050, lowest 32%, α 0.24; 28% has left the framework; 1.1% rests on samples worth 3 independent ones
900 K: E +16.7, F +11.6, S 0.065, C 0.063, lowest 27%, α 0.33; 24% has left the framework; 2.8% rests on samples worth 4 independent ones
1050 K: E +17.6, F +10.7, S 0.076, C 0.080, lowest 23%, α 0.42; 21% has left the framework; 5.6% rests on samples worth 5 independent ones
1200 K: E +18.8, F +9.6, S 0.089, C 0.108, lowest 19%, α 0.50; 17% has left the framework; 10% rests on samples worth 7 independent ones
1500 K: E +22.7, F +6.9, S 0.122, C 0.204, lowest 12%, α 0.65; 12% has left the framework; 23% rests on samples worth 11 independent ones
1800 K: E +29.1, F +3.2, S 0.167, C 0.276, lowest 7.4%, α 0.78; 7.0% has left the framework; 42% rests on samples worth 8 independent ones

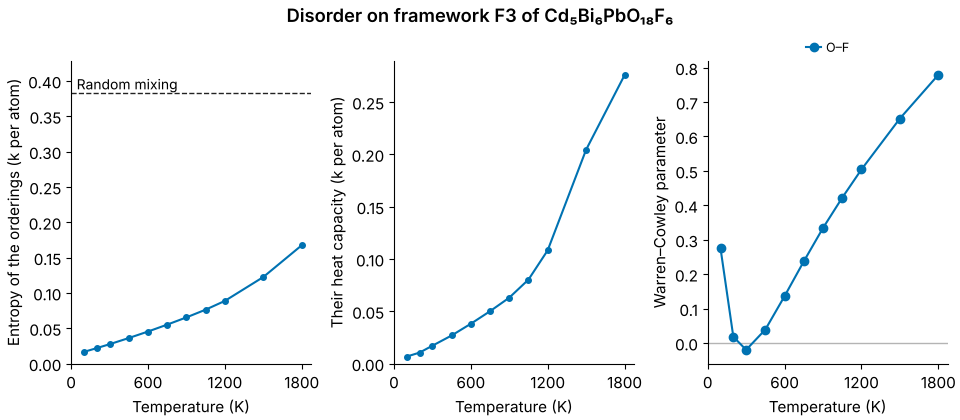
The orderings of framework F3 in equilibrium, without vibrations. Their entropy is 0.027 k per atom at 300 K and 0.065 at 900 K, against 0.382 for random mixing. A negative Warren–Cowley parameter means that unlike neighbours are commoner than by chance; up to 38% of the weight is on orderings that left the framework.

The lowest ordering of F3:
P1; a 5.486, b 7.865, c 12.958, α 89.1, β 80.0, γ 82.2
Cd 0.464 0.261 0.800
Cd 0.542 0.146 0.526
Cd 0.087 0.213 0.373
Cd 0.257 0.248 0.073
Cd 0.637 0.019 0.237
Bi 0.837 0.049 0.968
Bi 0.429 0.726 0.825
Bi 0.977 0.420 0.627
Bi 0.039 0.825 0.399
Bi 0.028 0.991 0.664
Bi 0.247 0.811 0.111
Pb 0.881 0.471 0.919
O 0.587 0.670 0.959
O 0.202 0.528 0.818
O 0.110 0.835 0.951
O 0.621 0.294 0.979
O 0.785 0.044 0.382
O 0.277 0.918 0.277
O 0.714 0.012 0.832
O 0.716 0.483 0.776
O 0.582 0.524 0.264
O 0.181 0.001 0.498
O 0.505 0.672 0.485
O 0.981 0.051 0.113
O 0.756 0.412 0.253
O 0.238 0.215 0.671
O 0.521 0.989 0.074
O 0.109 0.217 0.917
O 0.773 0.207 0.646
O 0.435 0.634 0.575
F 0.333 0.269 0.233
F 0.885 0.762 0.245
F 0.032 0.504 0.060
F 0.298 0.356 0.463
F 0.725 0.881 0.602
F 0.806 0.387 0.475
Cd has 6 or 7 O/F at 2.14–2.64 Å (uncounted ones from 2.55); Bi has 3 to 6 O/F at 2.03–2.61 Å (uncounted ones from 2.38); Pb has 6 O/F at 2.09–2.20 Å; O–O contacts of 1.20 Å.
Volume 15.15 Å³/atom. Energy +14.4 meV/atom.

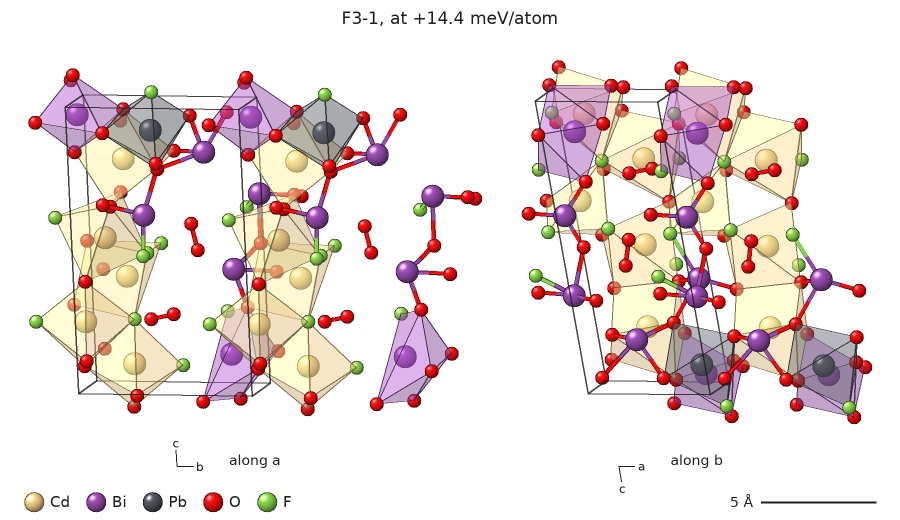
F3-1, at +14.4 meV/atom, seen along a (left) and along b (right), with its conventional cell outlined. Polyhedra are drawn round Cd, Bi and Pb where four to nine neighbours enclose it.

The special quasirandom structure of F3, relaxed:
P1; a 5.631, b 7.703, c 12.896, α 87.1, β 80.1, γ 85.0
Cd 0.458 0.257 0.818
Cd 0.549 0.094 0.529
Cd 0.082 0.269 0.400
Cd 0.217 0.246 0.082
Cd 0.616 0.003 0.250
Bi 0.823 0.017 0.967
Bi 0.859 0.456 0.929
Bi 0.507 0.753 0.803
Bi 0.029 0.454 0.617
Bi 0.012 0.989 0.649
Bi 0.147 0.780 0.157
Pb 0.056 0.790 0.418
O 0.332 0.250 0.246
O 0.866 0.773 0.289
O 0.007 0.493 0.055
O 0.664 0.697 0.938
O 0.799 0.859 0.564
O 0.595 0.273 0.980
O 0.321 0.836 0.281
O 0.679 0.998 0.789
O 0.725 0.461 0.787
O 0.458 0.429 0.245
O 0.209 0.018 0.481
O 0.409 0.698 0.489
O 0.954 0.027 0.122
O 0.679 0.405 0.239
O 0.080 0.218 0.910
O 0.847 0.225 0.599
O 0.958 0.529 0.465
O 0.356 0.677 0.591
F 0.357 0.350 0.499
F 0.180 0.536 0.821
F 0.213 0.862 0.916
F 0.782 0.121 0.372
F 0.298 0.210 0.680
F 0.458 0.984 0.091
Cd has 5 or 6 O/F at 2.16–2.55 Å; Bi has 3 to 6 O/F at 1.99–2.57 Å (uncounted ones from 2.47); Pb has 6 O at 2.14–2.36 Å; O–O contacts of 1.23–1.31 Å.
Volume 15.24 Å³/atom. Energy +115.4 meV/atom.

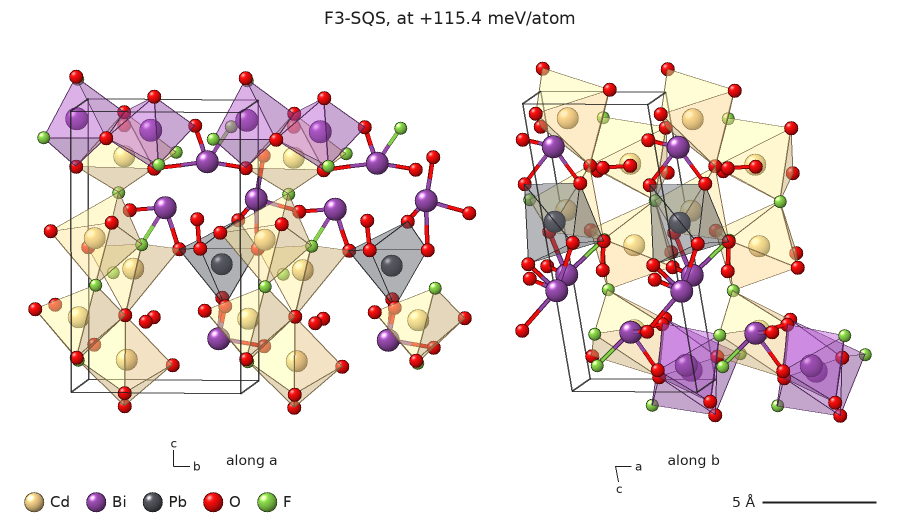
F3-SQS, at +115.4 meV/atom, seen along a (left) and along b (right), with its conventional cell outlined. Polyhedra are drawn round Cd, Bi and Pb where four to nine neighbours enclose it.

## Competing phases

239 phases of these elements were relaxed in the same potential. They are known or predicted structures, some with an element swapped. The lowest mixture of them with the composition Cd5Bi6PbO18F6, by shares of the atoms, with formation energies in eV per atom:
0.0500 of CdF2 (Fm-3m), -2.3960
0.2500 of Cd4Bi2O9 (P-3c1), -1.1000
0.4000 of BiOF (P-421m), -1.7542
0.1944 of Cd2PbO4 (Pbam), -1.1664
0.1056 of O2 (P-1), -0.0021
The mixture's formation energy is -1.3235 and that of the lowest state of Cd5Bi6PbO18F6 is -1.2709 eV per atom, so the crystal lies 52.6 meV/atom above the mixture at 0 K, without zero-point energy. At 0 K in this potential, Cd5Bi6PbO18F6 is unstable against decomposition into CdF2, Cd4Bi2O9, BiOF, Cd2PbO4 and O2. A competing phase that the list lacks would raise that height.

Other phases, with the space group that each started in, its formation energy in eV per atom and its height in meV per atom above that mixture's plane:
BiOF (P4/nmm) -1.754, +1
O2 (C2/m) -0.001, +2
Cd4OF6 (P42/nmc) -2.195, +5
CdPbO3 (R-3) -1.098, +8
BiO2 (C2/c) -0.983, +12
Bi7O5F11 (C2) -1.981, +17
BiO2 (Pna21) -0.977, +19
BiO2 (Pnna) -0.977, +19
Cd3Bi2O7 (P21) -1.136, +20
CdPbO3 (Ibca) -1.086, +21
Bi4O7 (P-1) -1.063, +22
CdBiO3 (R3) -1.100, +23
CdF2 (Pnma) -2.362, +34
BiOF (P4/nmm) -1.719, +35
BiOF (P21) -1.719, +35
CdF2 (P42/mnm) -2.361, +35
CdPbO3 (Pnma) -1.070, +37
CdBi2O4 (I41/amd) -1.192, +37
CdO (Fm-3m) -1.279, +37
Cd3Pb2O7 (Cmc21) -1.103, +38
CdBiO3 (R3) -1.083, +41
Bi7O6F9 (Aea2) -1.840, +42
CdBi2O6 (P321) -0.913, +43
Bi2Pb2O7 (Fdd2) -1.026, +44
Bi12PbO20 (I23) -1.129, +44
Bi3O4F (P2/c) -1.358, +46
Bi4O5F2 (P21) -1.453, +46
Cd2Bi2O7 (Fd-3m) -0.975, +46
Bi2O3 (P21/c) -1.147, +47
Bi3O2F5 (Pnma) -1.987, +47
Cd6PbO8 (Fm-3m) -1.198, +48
Cd4OF6 (P63mc) -2.150, +50
Bi4O5F2 (Pnma) -1.450, +50
Bi2O3 (Pccn) -1.144, +50
Bi5O4F7 (Aea2) -1.878, +51
Bi6O5F8 (P21/c) -1.850, +52
Bi2OF4 (C2/c) -2.102, +52
Bi2O3 (P21/c) -1.141, +53
Bi2O3 (P-421c) -1.136, +57
Bi7O6F9 (Aem2) -1.822, +59
Cd5Bi3O12 (P-62m) -1.046, +60
Bi3O2F5 (P2/c) -1.974, +60
Bi3O4F (C2/c) -1.343, +61
Bi3O4F (C2) -1.343, +61
Bi16O25 (I-42m) -1.103, +62
Bi6O5F8 (P1) -1.839, +63
CdBi2O6 (P42/mnm) -0.893, +63
Bi13O20 (I23) -1.111, +64
Bi2Pb2O7 (Fd-3m) -1.005, +65
CdBi2O6 (P-31m) -0.889, +67
Bi12PbO19 (R3) -1.142, +68
PbO2 (Pbcn) -0.898, +69
PbO2 (P42/mnm) -0.896, +71
Bi25O38 (P1) -1.113, +72
Bi5O7F (Ibca) -1.251, +72
CdPb2O5 (P-1) -0.980, +74
Cd2Pb3O8 (C2/m) -1.000, +75
Bi12O16F5 (C2) -1.351, +79
Bi5O7F (P-1) -1.242, +82
CdO (Cmcm) -1.225, +91
Bi3O5 (C2/c) -1.024, +96
Bi2PbO5 (Cmc21) -1.011, +98
Cd4O3F2 (C2/m) -1.576, +100
Cd6BiO8 (Fm-3m) -1.150, +102
BiPbO4 (P21/c) -0.876, +105
CdBi3O6 (P21/c) -1.053, +106
BiF3 (Pnma) -2.344, +111
Bi3PbO7 (C2221) -0.965, +113
Bi5Pb2O12 (C2/m) -0.976, +114
CdPbF4 (P4/mmm) -2.325, +116
Bi2PbO6 (P42/mnm) -0.869, +117
Cd2PbF6 (P-31m) -2.308, +118
Bi2PbO6 (P-31m) -0.866, +120
Bi3Pb4F17 (P1) -2.347, +123
BiF3 (Ama2) -2.331, +124
Cd2BiO4 (C2/m) -1.054, +125
Bi2Pb2O7 (Ima2) -0.937, +133
Cd3BiO6 (R-3) -0.953, +135
CdPb2F6 (Immm) -2.319, +136
Bi6PbO12 (R-3) -0.959, +136
Bi2PbO4 (P21/c) -1.124, +143
Bi10Pb6O21 (P-1) -1.133, +144
Cd5PbO6 (C2/m) -1.189, +149
Cd2Pb2O5 (Ima2) -1.079, +150
CdPb3F8 (Pm-3m) -2.310, +153
Bi2PbF8 (C2/m) -2.308, +155
Pb2O3 (P21/c) -1.003, +157
BiF3 (P63/mmc) -2.295, +159
CdPb4F10 (R-3m) -2.307, +160
BiPbO2F (P21/m) -1.471, +162
BiPbO2F (Cm) -1.464, +168
BiPbF5 (P1) -2.298, +170
CdO2 (Pa-3) -0.702, +176
Bi2Pb3F12 (P1) -2.292, +178
Pb2O3 (P21/m) -0.981, +179
PbF2 (Pnma) -2.305, +180
PbF2 (Fm-3m) -2.302, +183
PbF2 (Aea2) -2.302, +183
Pb3O5 (Cmce) -0.904, +184
Pb3O4 (P42/mbc) -1.050, +192
Pb3O4 (Pbam) -1.050, +192
Cd6O5F (C2/m) -1.295, +210
Pb3O4 (Pbam) -1.021, +222
Pb3F7 (P-1) -2.226, +238
Pb2OF2 (P42/nmc) -1.831, +240
Cd5O4F (I4/m) -1.291, +253
Pb7F17 (P1) -2.205, +254
Pb2F5 (Cmcm) -2.188, +268
Pb5F12 (P21/c) -2.184, +277
Pb4OF6 (P42/nmc) -2.012, +284
Pb2OF2 (C2/m) -1.786, +285
Pb3F8 (Pc) -2.156, +292
Pb5O6 (P21/c) -1.023, +295
Bi2F7 (P21/m) -2.135, +300
Pb3F8 (P21/c) -2.136, +311
CdPbF6 (R-3) -2.080, +320
BiPbF7 (P21) -2.079, +347
PbO (Pbcm) -1.102, +348
PbO (P4/nmm) -1.102, +348
PbO (Pca21) -1.099, +350
PbO (Pbcm) -1.098, +352
PbF3 (C2/m) -2.077, +356
PbF3 (P42/mcm) -2.075, +359
CdBiF6 (R-3) -2.020, +391
PbF3 (Fm-3m) -2.041, +392
Bi4F15 (R-3c) -2.018, +409
PbF3 (P-1) -2.003, +431
BiPb2F11 (Ibam) -1.970, +448
Cd3F4 (C2/m) -1.971, +458
BiPb3F15 (C2/c) -1.947, +467
Cd4O3 (R-3m) -1.034, +469
BiF4 (I41/amd) -1.924, +496
CdBi2F12 (P-1) -1.888, +509
PbF4 (I4/mmm) -1.835, +567
PbF4 (I41/amd) -1.833, +569
PbO2F5 (P-1) -1.130, +657
BiO2F6 (P-1) -1.175, +677
BiF5 (I4/m) -1.709, +687
BiF5 (P-1) -1.700, +696
BiF5 (P21/c) -1.692, +704
CdF (Cmcm) -1.701, +754
CdF (I4/mmm) -1.647, +808
O2F (P1) 0.054, +815
CdF4 (C2/m) -1.358, +991
Bi2F13 (P-1) -1.265, +1108
OF (P1) 0.047, +1188
OF2 (Pnma) 0.077, +1597
OF3 (P1) 0.060, +1770
F2 (C2/c) 0.000, +2279
F2 (Cmce) 0.001, +2280
F2 (C2/m) 0.002, +2281
Cd (P63/mmc) 0.000, +2630
Cd (P63/mmc) 0.007, +2637
Cd (R-3m) 0.015, +2645
Cd (Fm-3m) 0.017, +2647
Cd8Pb (I4/mmm) 0.044, +2703
Cd7Pb (I4/mmm) 0.046, +2709
Cd12Pb (I4/mmm) 0.060, +2710
Cd8Bi (I4/mmm) 0.044, +2713
Cd11Pb (I41/amd) 0.064, +2716
Cd17Pb2 (R-3m) 0.061, +2719
Cd5Pb (C2/m) 0.054, +2728
Cd7Bi (Cmmm) 0.054, +2728
Cd4Pb (Immm) 0.057, +2740
Cd7Pb2 (R-3m) 0.068, +2757
Cd11Pb3 (Immm) 0.070, +2757
Cd3Pb (Pmmm) 0.066, +2762
Cd2Pb (P63/mmc) 0.046, +2765
Cd5Pb3 (P4/mmm) 0.056, +2786
Cd7Pb6 (R-3m) 0.035, +2788
Cd3Pb2 (R-3m) 0.052, +2789
Cd2Bi (P-1) 0.046, +2793
Cd3Bi2 (C2/c) 0.037, +2807
CdPb (Pmmn) 0.063, +2826
Cd3Pb5 (Cmmm) 0.032, +2829
CdBi (C2/m) 0.023, +2829
Cd3Bi2 (P42/nmc) 0.070, +2840
Cd4Pb5 (I4/mmm) 0.064, +2842
Cd2Pb5 (I4/mmm) 0.027, +2848
CdPb2 (I4/mcm) 0.049, +2857
CdBi (Pbca) 0.055, +2860
CdPb4 (R-3m) 0.032, +2875
Cd2Pb7 (P-31m) 0.041, +2878
CdPb3 (I4/mmm) 0.053, +2884
Cd2Pb13 (P-1) 0.025, +2886
Cd3Bi2 (Ia-3) 0.118, +2889
CdPb8 (I4/mmm) 0.022, +2889
Cd3Pb13 (Amm2) 0.044, +2891
CdPb7 (Fm-3m) 0.029, +2893
Pb (Fm-3m) 0.000, +2897
Pb (P63/mmc) 0.005, +2902
Pb (P63/mmc) 0.009, +2906
BiPb8 (I4/mmm) 0.004, +2910
BiPb7 (Fm-3m) 0.003, +2911
CdPb6 (R-3m) 0.053, +2912
Bi2Pb13 (P-1) 0.006, +2914
BiPb5 (Cmmm) 0.006, +2917
Bi3Pb13 (Amm2) 0.009, +2921
BiPb4 (I4/m) 0.008, +2922
BiPb3 (P63/mmc) 0.007, +2925
Bi2Pb7 (P-31m) 0.015, +2931
Bi2Pb5 (C2/c) 0.011, +2932
BiPb4 (R-3m) 0.020, +2934
Bi3Pb7 (P1) 0.016, +2938
Bi3Pb8 (C2/m) 0.019, +2939
Cd7Bi10 (Fdd2) 0.104, +2940
BiPb6 (R-3) 0.032, +2941
CdBi2 (I4122) 0.078, +2942
Bi3Pb4 (R-3) 0.011, +2944
Bi3Pb5 (I4/mcm) 0.016, +2945
BiPb2 (C2/m) 0.028, +2953
Bi2Pb3 (I4/mmm) 0.023, +2954
BiPb (Cmce) 0.017, +2956
Bi5Pb7 (C2/m) 0.026, +2958
Bi4Pb5 (C2/m) 0.031, +2965
Bi (R-3m) 0.000, +2981
Bi5Pb6 (C2/m) 0.051, +2987
Bi16Pb3 (R-3m) 0.021, +2989
Bi3Pb (C2/m) 0.031, +2991
Bi10Pb3 (R-3m) 0.030, +2992
Bi8Pb3 (R-3m) 0.035, +2994
CdBi4 (P21/c) 0.085, +2996
Bi (P21/m) 0.022, +3004
Bi (P21/m) 0.038, +3020
Bi (R-3m) 0.043, +3024

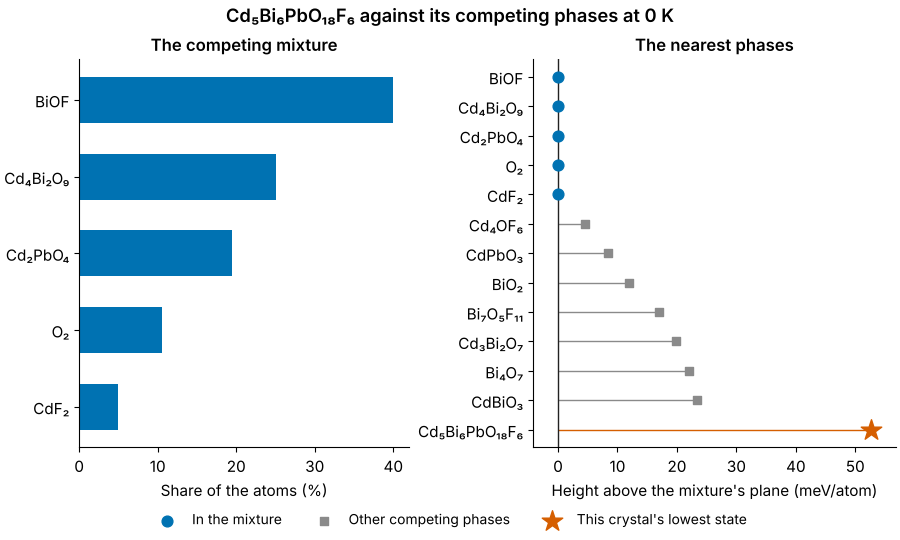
At 0 K the lowest state of Cd5Bi6PbO18F6 lies 52.6 meV/atom above the lowest mixture of the competing phases that were tried, which by shares of the atoms is 40% BiOF, 25% Cd4Bi2O9, 19% Cd2PbO4, 11% O2 and 5.0% CdF2. On the right, the lowest form of each nearby phase is set against a plane through the mixture's energies.

## The polymorphs against temperature

A polymorph is one ordered structure, or one framework with all its orderings, and states of nearly the same structure count as one. Its free energy is its static energy, with the free energy of its own orderings if it has any, plus harmonic vibrations, which for a framework are interpolated between those of up to three orderings. The symmetry copies of a framework's lowest ordering don't count as entropy in it, though some may remain where its symmetry wasn't found. Polymorphs don't mix: at each temperature the crystal takes the one of lowest free energy. The harmonic estimate flatters floppy frameworks, above all when hot, and knows nothing of melting. Orderings are worked out for only a few frameworks at most, so any other polymorph has no entropy of mixing, and its free energy is an upper bound.

The polymorphs in order of free energy at 300 K, with the space group (at a tolerance of its own, so it can differ from the other tables') and the volume in Å³/atom of the lowest state, and the energy in meV per atom above the products: static, and then the free energy at 100, 300, 600 and 900 K:
F1, P1, 15.20: +52.6; +55.6, +74.8, +107.0, +140.9 (orderings of one framework)
F1-3, P1, 15.20: +55.1; +58.1, +77.4, +110.2, +145.5 (vibrations borrowed from the most alike state)
F2, P1, 14.92: +65.1; +67.6, +86.4, +116.3, +146.6 (orderings of one framework)
F3, P1, 15.15: +67.0; +70.8, +90.8, +123.9, +158.1 (orderings of one framework)
S153, P1, 15.29: +74.3; +77.4, +96.2, +128.1, +161.8 (vibrations borrowed from the most alike state)
S196, P1, 15.41: +76.5; +79.0, +97.7, +129.2, +162.6 (vibrations borrowed from the most alike state)
S212, P1, 15.35: +77.3; +80.3, +99.2, +131.1, +164.9 (vibrations borrowed from the most alike state)
S208, P1, 15.53: +76.9; +80.0, +99.3, +131.7, +166.0 (vibrations borrowed from the most alike state)
S316, P1, 14.98: +81.0; +83.0, +100.1, +129.2, +160.2 (vibrations borrowed from the most alike state)
S260, P1, 15.04: +79.3; +81.8, +100.3, +131.4, +164.4 (vibrations borrowed from the most alike state)
S248, P1, 15.32: +78.8; +81.6, +100.8, +133.1, +167.2 (vibrations borrowed from the most alike state)
S282, P1, 15.48: +80.0; +82.9, +101.4, +132.6, +165.8 (vibrations borrowed from the most alike state)
S295, P1, 15.48: +80.3; +83.3, +101.7, +133.0, +166.2 (vibrations borrowed from the most alike state)
S370, P1, 15.32: +82.7; +85.0, +103.0, +133.4, +165.7 (vibrations borrowed from the most alike state)
S413, P1, 15.14: +84.0; +85.9, +103.4, +133.1, +164.5
S186, P1, 13.69: +76.1; +83.9, +110.4, +155.4, +202.3
S596, P1, 13.12: +89.8; +97.4, +123.2, +167.1, +213.1

Would Cd5Bi6PbO18F6 split into other compounds? At each temperature in K, its lowest polymorph, that polymorph's free energy in meV per atom above the products', so that it splits where this is positive, and the reaction:
0 (static): S1, +52.6; 5 Cd5Bi6PbO18F6 → 3 CdF2 + 3 Cd4Bi2O9 + 24 BiOF + 5 Cd2PbO4 + 19 O (as solid O2)
100: F1, +55.6; 10 Cd5Bi6PbO18F6 → 6 Cd4Bi2O9 + 6 CdF2 + 48 BiOF + 10 Cd2PbO4 + 19 O2 (gas)
200: F1, +63.8; 2 Cd5Bi6PbO18F6 → 6 CdO + 12 BiOF + 2 Cd2PbO4 + 5 O2 (gas)
300: F1, +74.8; 2 Cd5Bi6PbO18F6 → 6 CdO + 12 BiOF + 2 Cd2PbO4 + 5 O2 (gas)
450: F1, +91.1; 2 Cd5Bi6PbO18F6 → 6 CdO + 12 BiOF + 2 Cd2PbO4 + 5 O2 (gas)
600: F1, +107.0; 2 Cd5Bi6PbO18F6 → 6 CdO + 12 BiOF + 2 Cd2PbO4 + 5 O2 (gas)
750: F1, +123.0; 2 Cd5Bi6PbO18F6 → 6 CdO + 12 BiOF + 2 Cd2PbO4 + 5 O2 (gas)
900: F1, +140.9; Cd5Bi6PbO18F6 → 5 CdO + 5 BiOF + BiPbO2F + 3 O2 (gas)

In this potential, at 100 K Cd5Bi6PbO18F6 is unstable, and would split into BiOF, Cd2PbO4, Cd4Bi2O9, CdF2 and O2 gas; at 200, 300, 450, 600 and 750 K it is unstable, and would split into BiOF, Cd2PbO4, CdO and O2 gas; at 900 K it is unstable, and would split into BiOF, BiPbO2F, CdO and O2 gas. The products are the lowest mixture of the competing phases at each temperature, as ordered harmonic solids or ideal gases at 1 bar. There are no liquids, so a temperature at which a gas appears is rough. They form no solid solutions, which flatters a hot crystal. Nothing here says how fast it would split. Among the products at 0 K, Cd4Bi2O9 and BiOF came from a known structure with an element swapped. BiOF and Cd2PbO4 had over 1% of imaginary modes in a small supercell, which were counted as real, so the products' free energy is rough.

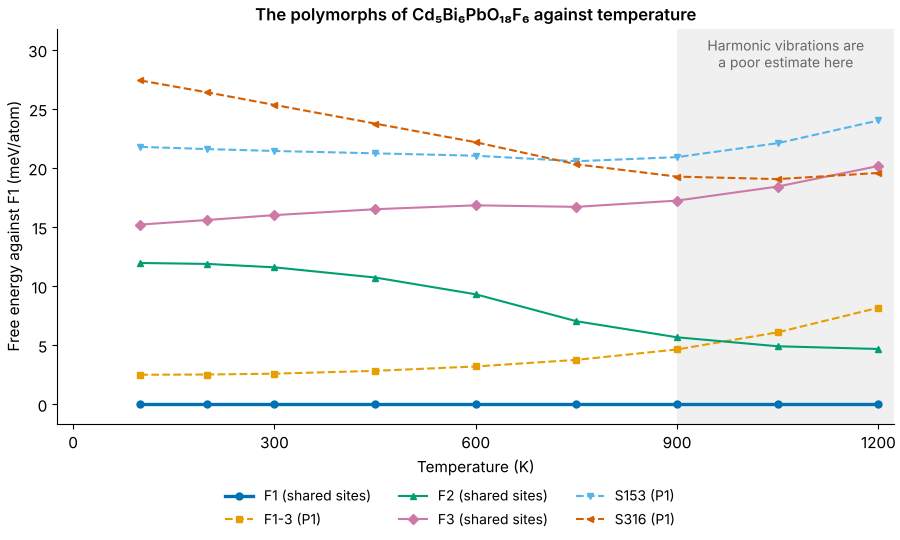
The free energies of the 6 polymorphs that come nearest to the lowest at some temperature up to 900 K, each with harmonic vibrations and any orderings of its own. The lowest is F1 from 100 to 900 K. The next is F1-3 at 300 K, 2.6 meV/atom higher, and F1-3 at 900 K, 4.6 meV/atom higher. Dashed lines are rough: F1-3, S153 and S316 have a like state's vibrations.

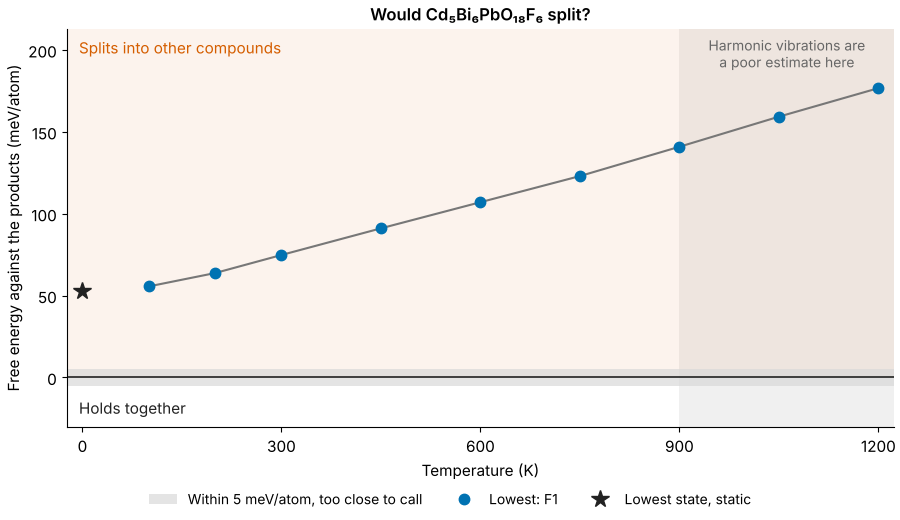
The free energy of the lowest polymorph against the lowest products at each temperature, in the learned potential with harmonic vibrations on both sides. It lies at +74.8 meV/atom at 300 K and +140.9 at 900 K. The products are BiOF, Cd2PbO4, CdO and O2 gas at 300 K, and BiOF, BiPbO2F, CdO and O2 gas at 900 K. They form no solid solutions, and nothing is allowed to melt.
